# Molecular dynamics: survival, melting and thermal motion: Lu6GeAu, polymorph F1

Lu6GeAu is treated as an alloy, with no charges.

Classical molecular dynamics in a learned interatomic potential, by velocity Verlet with stochastic rescaling of the velocities and of the cell, which sample the constant-temperature, constant-pressure ensemble. It asks whether the structure survives heat, where it melts, and how its atoms move. The nuclei are classical, which overstates the heat capacity and the expansion of light or stiffly bound atoms near room temperature, and understates their motion. The potential has no explicit electrons. The runs last tens of picoseconds in small boxes, so surviving them shows that nothing happens quickly, and says nothing of slow decomposition.

Polymorph F1 has several orderings. Only F1-1 was run, and it stands for orderings that have 87% of the weight at 300 K. No run is long enough for the orderings to come to equilibrium, so each keeps the one that it began with unless atoms are seen to move.

## The box

Relaxed again in the learned potential, the cell has 32 atoms, with a = 7.232, b = 9.144 and c = 12.440 Å, α = 90.0°, β = 90.0° and γ = 90.0°. Its volume is 25.706 Å³ per atom, 0.1% more than in r²SCAN+rVV10. This is the smallest cell with its shortest edges, and all directions below refer to it.

| Atom | Element | x | y | z |
| --- | --- | --- | --- | --- |
| 1 | Ge | 0.3592 | 0.5000 | 0.1667 |
| 2 | Ge | 0.6141 | 0.0000 | 0.9118 |
| 3 | Ge | 0.8592 | 0.5000 | 0.8333 |
| 4 | Ge | 0.1141 | 0.0000 | 0.0882 |
| 5 | Lu | 0.5889 | 0.6974 | 0.2875 |
| 6 | Lu | 0.5475 | 0.3063 | 0.7979 |
| 7 | Lu | 0.0889 | 0.6974 | 0.7125 |
| 8 | Lu | 0.0475 | 0.3063 | 0.2021 |
| 9 | Lu | 0.2052 | 0.5000 | 0.9502 |
| 10 | Lu | 0.7499 | 0.0000 | 0.1713 |
| 11 | Lu | 0.7052 | 0.5000 | 0.0498 |
| 12 | Lu | 0.2499 | 0.0000 | 0.8287 |
| 13 | Lu | 0.4618 | 0.1932 | 0.5361 |
| 14 | Lu | 0.4120 | 0.8005 | 0.0478 |
| 15 | Lu | 0.4120 | 0.1995 | 0.0478 |
| 16 | Lu | 0.4618 | 0.8068 | 0.5361 |
| 17 | Lu | 0.9618 | 0.1932 | 0.4639 |
| 18 | Lu | 0.9120 | 0.8005 | 0.9522 |
| 19 | Lu | 0.9120 | 0.1995 | 0.9522 |
| 20 | Lu | 0.9618 | 0.8068 | 0.4639 |
| 21 | Lu | 0.5889 | 0.3026 | 0.2875 |
| 22 | Lu | 0.5475 | 0.6937 | 0.7979 |
| 23 | Lu | 0.0889 | 0.3026 | 0.7125 |
| 24 | Lu | 0.0475 | 0.6937 | 0.2021 |
| 25 | Lu | 0.7966 | 0.0000 | 0.6999 |
| 26 | Lu | 0.7471 | 0.5000 | 0.5809 |
| 27 | Lu | 0.2966 | 0.0000 | 0.3001 |
| 28 | Lu | 0.2471 | 0.5000 | 0.4191 |
| 29 | Au | 0.6728 | 0.0000 | 0.3956 |
| 30 | Au | 0.3675 | 0.5000 | 0.6388 |
| 31 | Au | 0.1728 | 0.0000 | 0.6044 |
| 32 | Au | 0.8675 | 0.5000 | 0.3612 |

It was repeated 2×2×2 times, which gives 256 atoms and a box 14.5 Å wide at its narrowest. The time step was 3 fs, set by the lightest atom.

## Heating until it flows

Three independent runs began at 100 K and were heated at 20 K/ps at zero pressure, with the cell free to change size and shape. The first run's table has every element. Each row is a mean over 2 ps. An element's order is the projection of its 20 strongest Bragg amplitudes on those of the crystal at rest, Re Σ F(hkl) F₀(hkl)* / Σ |F₀(hkl)|². Vibration lowers it gently, and melting takes it to 0. Its move is the mean squared shift, in Å², of its atoms' mean positions since two rows before. The order counts as lost from where its mean over the atoms stays under 0.25, which sliding layers or turning groups can bring about too. The box flows from where every element's move stays over 1.5 Å².

| T (K) | Enthalpy (meV/atom) | V (Å³/atom) | Ge order | Lu order | Au order | Mean order | Ge move | Lu move | Au move |
| --- | --- | --- | --- | --- | --- | --- | --- | --- | --- |
| 120 | 0.0 | 25.790 | 0.99 | 0.99 | 0.99 | 0.99 | 0.00 | 0.00 | 0.00 |
| 160 | 10.7 | 25.841 | 0.99 | 0.99 | 0.99 | 0.99 | 0.00 | 0.00 | 0.00 |
| 199 | 19.7 | 25.830 | 0.99 | 0.99 | 0.98 | 0.99 | 0.00 | 0.00 | 0.00 |
| 239 | 31.3 | 25.876 | 0.99 | 0.98 | 0.98 | 0.98 | 0.00 | 0.00 | 0.00 |
| 279 | 42.7 | 25.960 | 0.98 | 0.98 | 0.97 | 0.98 | 0.00 | 0.00 | 0.00 |
| 319 | 53.9 | 26.041 | 0.98 | 0.98 | 0.97 | 0.98 | 0.00 | 0.00 | 0.00 |
| 358 | 63.6 | 26.018 | 0.98 | 0.98 | 0.97 | 0.98 | 0.00 | 0.00 | 0.00 |
| 398 | 71.6 | 26.063 | 0.98 | 0.97 | 0.96 | 0.97 | 0.00 | 0.00 | 0.00 |
| 438 | 82.5 | 26.048 | 0.97 | 0.97 | 0.96 | 0.97 | 0.00 | 0.00 | 0.00 |
| 478 | 96.9 | 26.060 | 0.97 | 0.97 | 0.96 | 0.97 | 0.00 | 0.00 | 0.00 |
| 518 | 103.5 | 26.165 | 0.96 | 0.97 | 0.95 | 0.96 | 0.00 | 0.00 | 0.00 |
| 557 | 112.6 | 26.108 | 0.97 | 0.96 | 0.94 | 0.96 | 0.00 | 0.00 | 0.00 |
| 597 | 133.2 | 26.278 | 0.96 | 0.96 | 0.94 | 0.96 | 0.00 | 0.00 | 0.00 |
| 637 | 138.0 | 26.193 | 0.96 | 0.96 | 0.94 | 0.95 | 0.00 | 0.00 | 0.00 |
| 677 | 157.0 | 26.396 | 0.95 | 0.95 | 0.94 | 0.95 | 0.00 | 0.00 | 0.00 |
| 716 | 160.1 | 26.366 | 0.95 | 0.95 | 0.93 | 0.95 | 0.00 | 0.00 | 0.00 |
| 756 | 173.0 | 26.396 | 0.95 | 0.94 | 0.93 | 0.94 | 0.00 | 0.00 | 0.00 |
| 796 | 190.7 | 26.522 | 0.94 | 0.93 | 0.91 | 0.93 | 0.00 | 0.00 | 0.01 |
| 836 | 192.4 | 26.434 | 0.94 | 0.94 | 0.92 | 0.94 | 0.00 | 0.00 | 0.00 |
| 876 | 209.9 | 26.384 | 0.94 | 0.93 | 0.92 | 0.93 | 0.00 | 0.00 | 0.00 |
| 915 | 216.9 | 26.598 | 0.93 | 0.93 | 0.92 | 0.93 | 0.00 | 0.00 | 0.00 |
| 955 | 229.9 | 26.573 | 0.93 | 0.92 | 0.91 | 0.92 | 0.00 | 0.00 | 0.00 |
| 995 | 244.2 | 26.755 | 0.92 | 0.92 | 0.89 | 0.91 | 0.00 | 0.00 | 0.01 |
| 1035 | 251.4 | 26.789 | 0.92 | 0.91 | 0.90 | 0.91 | 0.01 | 0.01 | 0.01 |
| 1074 | 260.6 | 26.645 | 0.93 | 0.91 | 0.89 | 0.91 | 0.00 | 0.01 | 0.01 |
| 1114 | 266.6 | 26.879 | 0.92 | 0.91 | 0.89 | 0.91 | 0.01 | 0.01 | 0.01 |
| 1154 | 274.4 | 26.662 | 0.92 | 0.91 | 0.89 | 0.91 | 0.01 | 0.01 | 0.01 |
| 1194 | 291.2 | 26.821 | 0.91 | 0.90 | 0.88 | 0.90 | 0.01 | 0.01 | 0.01 |
| 1234 | 315.0 | 27.015 | 0.89 | 0.88 | 0.86 | 0.88 | 0.01 | 0.01 | 0.01 |
| 1273 | 313.7 | 26.875 | 0.89 | 0.88 | 0.86 | 0.88 | 0.01 | 0.01 | 0.01 |
| 1313 | 323.8 | 26.928 | 0.91 | 0.89 | 0.85 | 0.89 | 0.01 | 0.01 | 0.02 |
| 1353 | 334.4 | 27.011 | 0.91 | 0.88 | 0.84 | 0.88 | 0.01 | 0.01 | 0.02 |
| 1393 | 340.1 | 27.159 | 0.90 | 0.88 | 0.85 | 0.88 | 0.01 | 0.01 | 0.02 |
| 1433 | 348.2 | 26.972 | 0.89 | 0.87 | 0.86 | 0.87 | 0.01 | 0.01 | 0.02 |
| 1472 | 365.6 | 27.014 | 0.89 | 0.87 | 0.85 | 0.87 | 0.01 | 0.02 | 0.02 |
| 1512 | 378.3 | 27.135 | 0.87 | 0.84 | 0.83 | 0.85 | 0.01 | 0.01 | 0.02 |
| 1552 | 391.6 | 27.357 | 0.87 | 0.85 | 0.82 | 0.85 | 0.02 | 0.02 | 0.03 |
| 1592 | 396.4 | 27.173 | 0.87 | 0.84 | 0.83 | 0.84 | 0.01 | 0.02 | 0.03 |
| 1631 | 420.3 | 27.262 | 0.87 | 0.85 | 0.84 | 0.85 | 0.01 | 0.02 | 0.03 |
| 1671 | 423.8 | 27.389 | 0.86 | 0.85 | 0.82 | 0.85 | 0.01 | 0.02 | 0.03 |
| 1711 | 435.3 | 27.253 | 0.87 | 0.83 | 0.82 | 0.84 | 0.02 | 0.02 | 0.03 |
| 1751 | 439.8 | 27.284 | 0.83 | 0.83 | 0.81 | 0.83 | 0.02 | 0.02 | 0.03 |
| 1791 | 479.9 | 27.508 | 0.82 | 0.80 | 0.76 | 0.80 | 0.02 | 0.03 | 0.05 |
| 1830 | 474.0 | 27.598 | 0.84 | 0.82 | 0.79 | 0.82 | 0.03 | 0.03 | 0.05 |
| 1870 | 504.8 | 27.665 | 0.82 | 0.80 | 0.76 | 0.80 | 0.03 | 0.04 | 0.07 |
| 1910 | 526.1 | 27.605 | 0.82 | 0.78 | 0.75 | 0.78 | 0.03 | 0.03 | 0.05 |
| 1950 | 539.0 | 27.964 | 0.80 | 0.75 | 0.74 | 0.75 | 0.05 | 0.06 | 0.09 |
| 1989 | 567.2 | 28.126 | 0.76 | 0.73 | 0.69 | 0.73 | 0.07 | 0.06 | 0.10 |
| 2029 | 593.7 | 28.017 | 0.76 | 0.72 | 0.70 | 0.72 | 0.07 | 0.08 | 0.51 |
| 2069 | 604.7 | 28.165 | 0.73 | 0.63 | 0.60 | 0.64 | 0.23 | 0.19 | 1.26 |
| 2109 | 595.8 | 27.991 | 0.74 | 0.67 | 0.58 | 0.67 | 0.31 | 0.20 | 0.50 |
| 2149 | 629.3 | 28.105 | 0.70 | 0.64 | 0.59 | 0.64 | 0.39 | 0.38 | 0.80 |
| 2188 | 712.0 | 28.653 | 0.48 | 0.44 | 0.39 | 0.44 | 1.16 | 0.84 | 2.31 |
| 2228 | 777.0 | 28.841 | 0.20 | 0.11 | 0.16 | 0.13 | 4.48 | 3.33 | 6.18 |
| 2268 | 780.9 | 28.831 | 0.10 | 0.00 | 0.08 | 0.02 | 8.40 | 6.90 | 8.75 |
| 2308 | 823.4 | 29.159 | 0.06 | 0.01 | 0.04 | 0.02 | 7.85 | 8.97 | 9.61 |
| 2347 | 844.2 | 29.055 | 0.06 | 0.00 | 0.00 | 0.00 | 6.79 | 9.56 | 12.55 |
| 2387 | 835.9 | 29.121 | 0.06 | 0.00 | -0.02 | 0.01 | 9.29 | 7.60 | 11.39 |

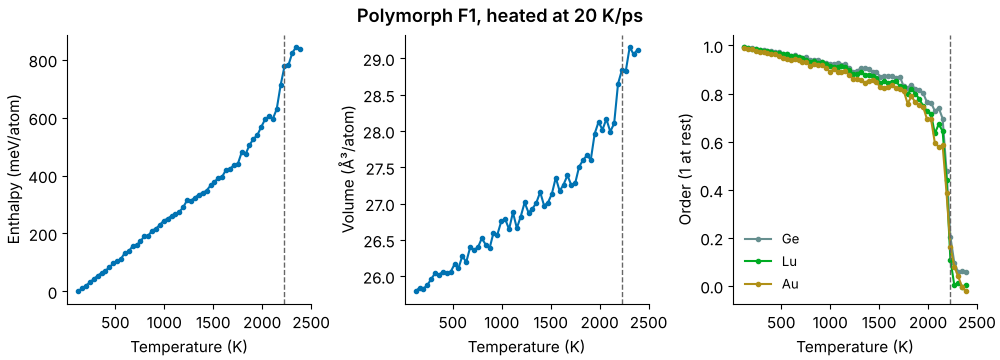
The enthalpy (from the first point), volume and each element's order as polymorph F1 is heated at 20 K/ps in the learned potential. The dashed line, at 2228 K, is where the order's mean over the atoms falls under 0.25 for good.

Heated at 20 K/ps, the crystal lost its order at about 2228 K and flowed from there. A perfect crystal with no surface superheats at this rate, so it would melt below where it flowed.

Another run, with the order's mean over the atoms, and the least move among the elements:

| T (K) | Enthalpy (meV/atom) | V (Å³/atom) | Mean order | Move |
| --- | --- | --- | --- | --- |
| 120 | 0.0 | 25.804 | 0.99 | 0.00 |
| 160 | 11.0 | 25.841 | 0.99 | 0.00 |
| 199 | 21.2 | 25.865 | 0.99 | 0.00 |
| 239 | 31.2 | 25.894 | 0.98 | 0.00 |
| 279 | 42.4 | 25.909 | 0.98 | 0.00 |
| 319 | 53.1 | 26.000 | 0.98 | 0.00 |
| 358 | 66.4 | 26.056 | 0.97 | 0.00 |
| 398 | 73.7 | 26.105 | 0.97 | 0.00 |
| 438 | 84.6 | 26.114 | 0.97 | 0.00 |
| 478 | 93.1 | 26.074 | 0.97 | 0.00 |
| 518 | 104.4 | 26.133 | 0.97 | 0.00 |
| 557 | 118.9 | 26.205 | 0.96 | 0.00 |
| 597 | 127.1 | 26.168 | 0.96 | 0.00 |
| 637 | 137.7 | 26.164 | 0.95 | 0.00 |
| 677 | 151.7 | 26.299 | 0.95 | 0.00 |
| 716 | 161.4 | 26.415 | 0.94 | 0.00 |
| 756 | 172.7 | 26.373 | 0.94 | 0.00 |
| 796 | 186.8 | 26.463 | 0.94 | 0.00 |
| 836 | 194.4 | 26.449 | 0.93 | 0.00 |
| 876 | 200.8 | 26.579 | 0.93 | 0.00 |
| 915 | 226.2 | 26.659 | 0.92 | 0.00 |
| 955 | 238.7 | 26.704 | 0.92 | 0.00 |
| 995 | 237.7 | 26.550 | 0.92 | 0.00 |
| 1035 | 246.5 | 26.595 | 0.91 | 0.00 |
| 1074 | 252.4 | 26.761 | 0.91 | 0.00 |
| 1114 | 265.1 | 26.540 | 0.91 | 0.00 |
| 1154 | 267.4 | 26.775 | 0.90 | 0.00 |
| 1194 | 291.6 | 26.785 | 0.89 | 0.00 |
| 1234 | 315.7 | 26.867 | 0.88 | 0.01 |
| 1273 | 325.5 | 26.938 | 0.88 | 0.01 |
| 1313 | 324.7 | 26.934 | 0.87 | 0.01 |
| 1353 | 342.5 | 27.220 | 0.86 | 0.01 |
| 1393 | 348.9 | 27.156 | 0.87 | 0.01 |
| 1433 | 369.4 | 27.119 | 0.85 | 0.02 |
| 1472 | 376.4 | 27.128 | 0.84 | 0.01 |
| 1512 | 378.0 | 27.164 | 0.85 | 0.02 |
| 1552 | 383.8 | 27.135 | 0.85 | 0.02 |
| 1592 | 405.4 | 27.331 | 0.86 | 0.02 |
| 1631 | 418.6 | 27.408 | 0.84 | 0.01 |
| 1671 | 421.3 | 27.327 | 0.83 | 0.02 |
| 1711 | 430.2 | 27.414 | 0.84 | 0.01 |
| 1751 | 447.6 | 27.550 | 0.83 | 0.03 |
| 1791 | 470.6 | 27.509 | 0.80 | 0.03 |
| 1830 | 490.5 | 27.405 | 0.80 | 0.05 |
| 1870 | 514.5 | 27.729 | 0.77 | 0.04 |
| 1910 | 538.4 | 27.708 | 0.75 | 0.07 |
| 1950 | 548.9 | 27.770 | 0.74 | 0.06 |
| 1989 | 574.7 | 27.909 | 0.72 | 0.10 |
| 2029 | 571.1 | 27.952 | 0.73 | 0.06 |
| 2069 | 612.7 | 28.163 | 0.64 | 0.23 |
| 2109 | 666.3 | 28.469 | 0.45 | 0.80 |
| 2149 | 685.9 | 28.213 | 0.26 | 1.81 |
| 2188 | 723.4 | 28.118 | 0.10 | 3.96 |
| 2228 | 745.1 | 28.350 | 0.05 | 4.65 |
| 2268 | 752.1 | 28.536 | 0.03 | 4.64 |
| 2308 | 781.9 | 28.611 | 0.00 | 5.54 |
| 2347 | 818.8 | 29.021 | 0.01 | 5.43 |

Another run, with the order's mean over the atoms, and the least move among the elements:

| T (K) | Enthalpy (meV/atom) | V (Å³/atom) | Mean order | Move |
| --- | --- | --- | --- | --- |
| 120 | 0.0 | 25.790 | 0.99 | 0.00 |
| 160 | 9.7 | 25.832 | 0.99 | 0.00 |
| 199 | 21.9 | 25.866 | 0.99 | 0.00 |
| 239 | 32.6 | 25.890 | 0.98 | 0.00 |
| 279 | 40.9 | 25.892 | 0.98 | 0.00 |
| 319 | 50.2 | 25.949 | 0.98 | 0.00 |
| 358 | 61.5 | 26.049 | 0.98 | 0.00 |
| 398 | 73.7 | 26.087 | 0.97 | 0.00 |
| 438 | 86.6 | 26.123 | 0.97 | 0.00 |
| 478 | 97.4 | 26.212 | 0.97 | 0.00 |
| 518 | 112.8 | 26.163 | 0.96 | 0.00 |
| 557 | 120.0 | 26.313 | 0.96 | 0.00 |
| 597 | 122.9 | 26.230 | 0.96 | 0.00 |
| 637 | 134.6 | 26.303 | 0.96 | 0.00 |
| 677 | 152.7 | 26.390 | 0.95 | 0.00 |
| 716 | 156.7 | 26.364 | 0.95 | 0.00 |
| 756 | 173.9 | 26.547 | 0.94 | 0.00 |
| 796 | 187.3 | 26.317 | 0.94 | 0.00 |
| 836 | 194.7 | 26.556 | 0.93 | 0.00 |
| 876 | 203.0 | 26.514 | 0.93 | 0.00 |
| 915 | 209.8 | 26.638 | 0.93 | 0.00 |
| 955 | 231.2 | 26.654 | 0.92 | 0.00 |
| 995 | 233.9 | 26.619 | 0.91 | 0.01 |
| 1035 | 246.7 | 26.752 | 0.91 | 0.01 |
| 1074 | 255.5 | 26.767 | 0.90 | 0.01 |
| 1114 | 271.7 | 26.772 | 0.90 | 0.00 |
| 1154 | 284.7 | 26.724 | 0.90 | 0.01 |
| 1194 | 292.6 | 26.812 | 0.89 | 0.01 |
| 1234 | 307.2 | 26.972 | 0.88 | 0.01 |
| 1273 | 317.8 | 26.981 | 0.89 | 0.01 |
| 1313 | 327.5 | 27.000 | 0.88 | 0.01 |
| 1353 | 331.6 | 26.958 | 0.88 | 0.01 |
| 1393 | 356.1 | 27.021 | 0.87 | 0.01 |
| 1433 | 350.3 | 27.143 | 0.88 | 0.01 |
| 1472 | 388.5 | 27.278 | 0.87 | 0.01 |
| 1512 | 381.6 | 27.175 | 0.86 | 0.01 |
| 1552 | 389.1 | 27.029 | 0.85 | 0.01 |
| 1592 | 415.7 | 27.210 | 0.83 | 0.02 |
| 1631 | 420.7 | 27.178 | 0.84 | 0.02 |
| 1671 | 431.2 | 27.296 | 0.83 | 0.02 |
| 1711 | 435.5 | 27.454 | 0.84 | 0.02 |
| 1751 | 455.1 | 27.476 | 0.83 | 0.01 |
| 1791 | 469.2 | 27.636 | 0.82 | 0.02 |
| 1830 | 490.7 | 27.686 | 0.79 | 0.03 |
| 1870 | 483.8 | 27.607 | 0.80 | 0.03 |
| 1910 | 500.7 | 27.792 | 0.79 | 0.04 |
| 1950 | 516.0 | 27.986 | 0.78 | 0.05 |
| 1989 | 572.0 | 27.918 | 0.76 | 0.05 |
| 2029 | 532.8 | 27.946 | 0.77 | 0.05 |
| 2069 | 541.2 | 27.779 | 0.76 | 0.04 |
| 2109 | 555.3 | 27.862 | 0.76 | 0.06 |
| 2149 | 603.9 | 28.192 | 0.67 | 0.12 |
| 2188 | 653.0 | 28.247 | 0.53 | 0.52 |
| 2228 | 722.9 | 28.478 | 0.31 | 1.78 |
| 2268 | 761.2 | 28.837 | 0.05 | 4.72 |
| 2308 | 796.8 | 29.145 | 0.01 | 6.03 |
| 2347 | 800.0 | 28.986 | 0.04 | 6.07 |
| 2387 | 819.4 | 29.122 | 0.02 | 5.57 |
| 2427 | 818.9 | 28.947 | 0.02 | 7.37 |

Read in the same way, the runs give:

| Run | Order lost (K) | Flows (K) |
| --- | --- | --- |
| 1 | 2228 | 2228 |
| 2 | 2188 | 2149 |
| 3 | 2268 | 2228 |

Over 3 independent heating runs the order was lost at 2228 ± 23 K. That error is the runs' scatter, and leaves out the potential's own. It is the standard error of the mean, or half the step between rows if that is larger.

## The crystal beside its own melt

A second copy of the box was melted, and cooled to 1550 K. That melt and the crystal were each followed there for 8 ps at zero pressure. The enthalpy is from the crystal at rest. Errors are from five blocks, and are doubled, since blocks so short are correlated.

|  | Enthalpy (meV/atom) | V (Å³/atom) |
| --- | --- | --- |
| Crystal | 436.6 ± 14.5 | 27.344 ± 0.101 |
| Melt | 553.1 ± 6.3 | 27.627 ± 0.109 |

So the heat of melting at that temperature is 553.1 − 436.6 = 116 ± 16 meV per atom, and the volume changes by 27.627/27.344 − 1 = 1%. A melt that is thick at that temperature may not have had time to settle, which those errors leave out.

A surface takes away the barrier to melting, so such a melt was stacked on a slab of the crystal 37.5 Å thick, cut across the b axis where that leaves the least dipole. That gave 768 atoms, 57.8 Å long, with two interfaces of 374 Å². Copies settled for 4 ps at each temperature and then ran for 40 ps at zero pressure. Melting takes up heat and freezing gives it out, so the enthalpy shows which side grows. The table has it in meV per atom, from the mean of each run's first three values.

| Time (ps) | 1250 K | 1400 K | 1560 K | 1720 K | 1870 K | 2030 K |
| --- | --- | --- | --- | --- | --- | --- |
| 1 | 2.2 | 0.0 | -1.9 | 0.9 | 5.0 | 3.1 |
| 3 | -4.7 | 1.5 | -3.5 | -0.5 | -3.9 | 7.2 |
| 5 | 2.5 | -1.4 | 5.3 | -0.4 | -1.0 | -10.3 |
| 7 | -4.8 | 1.8 | -5.6 | 2.4 | 5.0 | 0.6 |
| 9 | -5.1 | -1.9 | 0.5 | -2.8 | 10.0 | 14.7 |
| 11 | -8.1 | -14.0 | -9.3 | -7.0 | 26.5 | -1.0 |
| 13 | -12.6 | -3.7 | -6.5 | 1.0 | 37.1 | -13.2 |
| 15 | -19.1 | 1.9 | -6.8 | -11.4 | 31.3 | -8.2 |
| 17 | -12.5 | -8.1 | 5.5 | 3.9 | 28.9 | -1.2 |
| 19 | -7.2 | -2.5 | -0.4 | 4.3 | 44.7 | 11.2 |
| 21 | -9.0 | -0.7 | -6.2 | 14.2 | 66.1 | -6.0 |
| 23 | -17.4 | -11.4 | -7.7 | 10.2 | 50.4 | -4.4 |
| 25 | -11.6 | -5.5 | -9.0 | 16.3 | 53.7 | -1.1 |
| 27 | 7.1 | -5.7 | -8.4 | 22.1 | 61.9 | -7.4 |
| 29 | -3.7 | 2.0 | -1.2 | 30.1 | 61.2 | -0.7 |
| 31 | 0.2 | -7.9 | -11.2 | 36.6 | 64.3 | -14.4 |
| 33 | -5.7 | -10.0 | -2.3 | 23.1 | 47.1 | 5.9 |
| 35 | -6.1 | -2.8 | -7.5 | 29.4 | 66.3 | 14.2 |
| 37 | -18.6 | -5.7 | -4.3 | 39.2 | 65.9 | 4.3 |
| 39 | -11.0 | -9.3 | 2.9 | 50.9 | 62.0 | -11.2 |

The mean of the last three values, over the heat of melting of 116 meV per atom, is the run's rise, which is about the share of the box that melted between those times. It misses what melted sooner, so it can be small in a hot run whose slab has gone. Its error is from the scatter between successive values, taken 1.6 times since they are correlated. The table also gives the share of each element's atoms in the slab that ended within 1.5 Å of where they began, and the share of the melt's atoms within 0.7 Å of the crystal's lattice, carried on beyond its faces, at the start and at the end. A run melts if its rise is over 6% and over twice its error. If instead no element kept 30% of its places, its slab counts as gone, by melting while it settled, provided that a colder run melted. Otherwise it has only left its places, as sliding would do too. It grows if half the melt ends on the lattice, or if the enthalpy fell by 6% and the share on the lattice rose by 10 points, since a cold melt also gives out heat by relaxing.

| T (K) | Rise (%) | Ge kept (%) | Lu kept (%) | Au kept (%) | Melt on the lattice (%) | Verdict |
| --- | --- | --- | --- | --- | --- | --- |
| 1250 | -10 ± 6 | 95 | 95 | 91 | 5 to 7 | steady |
| 1400 | -5 ± 5 | 98 | 97 | 92 | 11 to 10 | steady |
| 1560 | -3 ± 5 | 81 | 80 | 73 | 5 to 4 | steady |
| 1720 | 34 ± 6 | 20 | 21 | 12 | 4 to 2 | melts |
| 1870 | 56 ± 8 | 2 | 3 | 5 | 3 to 4 | melts |
| 2030 | 2 ± 9 | 2 | 2 | 0 | 4 to 4 | slab gone |

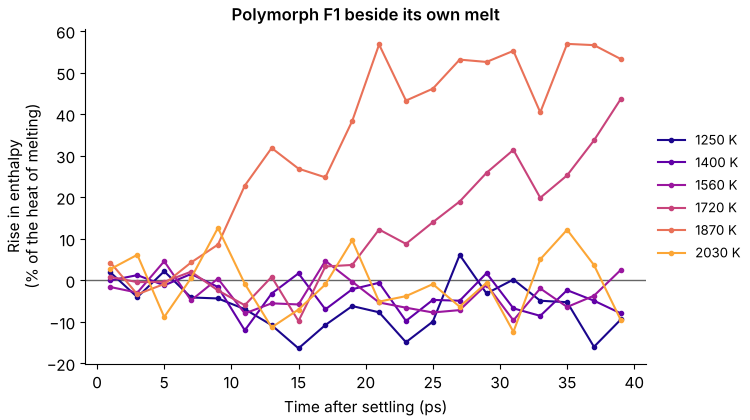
The enthalpy of a box of polymorph F1 and its melt against time, at 6 temperatures, from each run's start and as a share of the heat of melting. A rising line is melting, and a falling one is growth or a relaxing melt. A level line is a slab that neither melts nor grows, or one that has already gone. At 2030 K the slab had gone, but any rise from the run's start to its end is too small or too uncertain to show by itself that it melted.

Beside its own melt it melted from 1720 K, and at 1560 K did not clearly melt in 40 ps. It was never seen to grow, so the melting point may be well below 1720 K, and below runs in which the slab stood. A complex crystal grows far more slowly than it melts, and a slab this thin can melt a little below the bulk. This is melting to a liquid of the same composition, and a real sample may first split into other compounds, which takes longer than any of these runs.

## Runs at fixed temperatures

Independent runs began from the crystal at rest. Each settled for 10 ps and was measured for 20 ps at zero pressure, and then ran for 20 ps in its mean cell with a weak thermostat, so that the vibrations are undisturbed. The temperatures were chosen from the runs above. The enthalpy is measured from the crystal at rest, and errors are from five blocks.

| T set (K) | T found (K) | Enthalpy (meV/atom) | V (Å³/atom) | a (Å) | b (Å) | c (Å) | α (°) | β (°) | γ (°) |
| --- | --- | --- | --- | --- | --- | --- | --- | --- | --- |
| 300 | 303 | 79.2 ± 0.5 | 26.005 ± 0.011 | 7.269 ± 0.008 | 9.180 ± 0.006 | 12.470 ± 0.008 | 90.07 ± 0.08 | 90.05 ± 0.01 | 89.97 ± 0.03 |
| 625 | 621 | 164.8 ± 1.7 | 26.295 ± 0.012 | 7.281 ± 0.013 | 9.242 ± 0.011 | 12.506 ± 0.015 | 89.96 ± 0.22 | 89.89 ± 0.09 | 89.91 ± 0.09 |
| 950 | 937 | 252.3 ± 2.8 | 26.607 ± 0.024 | 7.346 ± 0.011 | 9.255 ± 0.015 | 12.524 ± 0.011 | 90.28 ± 0.11 | 89.99 ± 0.08 | 90.16 ± 0.10 |
| 1250 | 1261 | 344.7 ± 3.3 | 26.929 ± 0.031 | 7.347 ± 0.025 | 9.317 ± 0.027 | 12.591 ± 0.008 | 89.95 ± 0.14 | 90.06 ± 0.24 | 89.87 ± 0.11 |
| 1575 | 1565 | 435.7 ± 2.4 | 27.323 ± 0.059 | 7.426 ± 0.022 | 9.316 ± 0.025 | 12.641 ± 0.021 | 89.96 ± 0.28 | 89.82 ± 0.29 | 90.06 ± 0.06 |

A run that is still changing shows a drift. These are successive tenths of each measured stretch, as the enthalpy in meV per atom and V in Å³ per atom.

| Tenth | 300 K | 625 K | 950 K | 1250 K | 1575 K |
| --- | --- | --- | --- | --- | --- |
| 1 | 75.9, 26.007 | 165.4, 26.281 | 250.3, 26.657 | 347.8, 27.022 | 429.0, 27.494 |
| 2 | 78.8, 26.001 | 168.7, 26.321 | 254.3, 26.451 | 349.0, 26.798 | 436.5, 27.307 |
| 3 | 79.3, 26.056 | 162.1, 26.211 | 244.0, 26.507 | 331.8, 26.781 | 442.2, 27.237 |
| 4 | 79.1, 25.996 | 155.1, 26.317 | 248.6, 26.707 | 332.3, 26.899 | 433.7, 27.186 |
| 5 | 80.7, 26.039 | 168.3, 26.285 | 246.8, 26.580 | 346.2, 27.035 | 436.6, 27.245 |
| 6 | 78.0, 26.026 | 167.4, 26.277 | 251.0, 26.560 | 347.2, 26.874 | 422.0, 27.101 |
| 7 | 80.8, 25.988 | 163.7, 26.401 | 248.1, 26.509 | 351.0, 26.891 | 436.0, 27.323 |
| 8 | 78.5, 25.975 | 165.1, 26.193 | 254.1, 26.713 | 351.7, 26.928 | 434.8, 27.351 |
| 9 | 80.1, 26.007 | 163.0, 26.369 | 264.8, 26.712 | 344.2, 27.055 | 435.6, 27.483 |
| 10 | 81.4, 25.956 | 169.5, 26.298 | 260.8, 26.670 | 345.9, 27.006 | 450.9, 27.495 |

Straight lines were put through the runs at 300, 625, 950, 1250 and 1575 K. They take the two coldest runs, and further ones for as long as the framework stands, no element diffuses and the relaxed frame stays within 3 meV per atom of the coldest's (below). A line's slope is Σ (T − T̄) y / Σ (T − T̄)², where T is the temperature found and Σ (T − T̄)² = 1001171 K². With y = ln V, the volume's expansion is 38.793/1001171 = 39 ± 1 × 10⁻⁶/K. The same for a, b and c gives 16 ± 3, 12 ± 2 and 11 ± 1 × 10⁻⁶/K. With y the enthalpy in meV, the heat capacity is 282467/1001171 = 0.2821 meV/K per atom, or 3.27 ± 0.04 k. The errors are from the blocks' errors, or from the points' scatter about the line where that is larger. These are means over that range with classical nuclei, and a classical harmonic crystal has exactly 3 k.

## Whether it survives

The last frame of each run was relaxed at 0 K, cell and all. A crystal that only vibrated returns to its starting energy, one that gathered defects ends above it, and an end below it is a lower structure or distortion that this box can hold. The framework counts as standing if the order's mean over the atoms is over 0.2 and some element's is over 0.3.

| T (K) | Ge order | Lu order | Au order | Mean order | Relaxed energy (meV/atom) | Relaxed V (Å³/atom) | Atoms off their sites |
| --- | --- | --- | --- | --- | --- | --- | --- |
| 300 | 0.98 | 0.98 | 0.97 | 0.98 | 0.0 | 25.705 | 0 |
| 625 | 0.96 | 0.96 | 0.94 | 0.95 | 0.0 | 25.705 | 0 |
| 950 | 0.93 | 0.92 | 0.91 | 0.92 | 0.0 | 25.706 | 0 |
| 1250 | 0.90 | 0.89 | 0.87 | 0.89 | 0.0 | 25.707 | 0 |
| 1575 | 0.87 | 0.85 | 0.81 | 0.85 | 0.0 | 25.707 | 0 |

The framework stood for 50 ps at 300, 625, 950, 1250 and 1575 K. Relaxed at 0 K, the last frame from 300, 625, 950, 1250 and 1575 K returned to the starting structure. No element's own diffusion was resolved while the framework stood.

## Thermal motion

The atoms' paths were followed over the last 40 ps of each run.

The mean squared displacement of Ge, in Å²:

| Time (ps) | 300 K | 625 K | 950 K | 1250 K | 1575 K |
| --- | --- | --- | --- | --- | --- |
| 0.05 | 0.023 | 0.046 | 0.071 | 0.094 | 0.121 |
| 0.10 | 0.051 | 0.106 | 0.168 | 0.226 | 0.297 |
| 0.15 | 0.049 | 0.107 | 0.176 | 0.250 | 0.339 |
| 0.26 | 0.064 | 0.131 | 0.212 | 0.296 | 0.385 |
| 0.46 | 0.053 | 0.116 | 0.197 | 0.295 | 0.395 |
| 0.77 | 0.056 | 0.125 | 0.191 | 0.293 | 0.391 |
| 1.33 | 0.053 | 0.115 | 0.190 | 0.291 | 0.389 |
| 2.29 | 0.051 | 0.113 | 0.184 | 0.271 | 0.369 |
| 3.98 | 0.049 | 0.112 | 0.188 | 0.272 | 0.382 |
| 6.02 | 0.051 | 0.112 | 0.180 | 0.261 | 0.376 |
| 8.01 | 0.050 | 0.106 | 0.179 | 0.281 | 0.372 |
| 10.00 | 0.051 | 0.114 | 0.193 | 0.274 | 0.386 |
| 11.98 | 0.052 | 0.115 | 0.190 | 0.282 | 0.370 |
| 13.97 | 0.052 | 0.111 | 0.180 | 0.291 | 0.398 |
| 16.01 | 0.049 | 0.112 | 0.189 | 0.262 | 0.383 |

The mean squared displacement of Lu, in Å²:

| Time (ps) | 300 K | 625 K | 950 K | 1250 K | 1575 K |
| --- | --- | --- | --- | --- | --- |
| 0.05 | 0.011 | 0.022 | 0.033 | 0.045 | 0.055 |
| 0.10 | 0.035 | 0.072 | 0.111 | 0.151 | 0.184 |
| 0.15 | 0.059 | 0.121 | 0.189 | 0.260 | 0.321 |
| 0.26 | 0.074 | 0.156 | 0.252 | 0.361 | 0.459 |
| 0.46 | 0.062 | 0.138 | 0.228 | 0.350 | 0.456 |
| 0.77 | 0.055 | 0.126 | 0.199 | 0.316 | 0.413 |
| 1.33 | 0.055 | 0.124 | 0.204 | 0.306 | 0.399 |
| 2.29 | 0.056 | 0.123 | 0.199 | 0.293 | 0.384 |
| 3.98 | 0.053 | 0.118 | 0.194 | 0.297 | 0.397 |
| 6.02 | 0.057 | 0.123 | 0.191 | 0.291 | 0.400 |
| 8.01 | 0.055 | 0.120 | 0.195 | 0.308 | 0.396 |
| 10.00 | 0.056 | 0.121 | 0.203 | 0.297 | 0.396 |
| 11.98 | 0.053 | 0.120 | 0.200 | 0.306 | 0.404 |
| 13.97 | 0.054 | 0.119 | 0.199 | 0.311 | 0.395 |
| 16.01 | 0.056 | 0.115 | 0.205 | 0.292 | 0.400 |

The mean squared displacement of Au, in Å²:

| Time (ps) | 300 K | 625 K | 950 K | 1250 K | 1575 K |
| --- | --- | --- | --- | --- | --- |
| 0.05 | 0.010 | 0.019 | 0.029 | 0.041 | 0.049 |
| 0.10 | 0.032 | 0.064 | 0.099 | 0.138 | 0.166 |
| 0.15 | 0.055 | 0.111 | 0.171 | 0.244 | 0.294 |
| 0.26 | 0.077 | 0.158 | 0.252 | 0.376 | 0.464 |
| 0.46 | 0.077 | 0.172 | 0.282 | 0.450 | 0.567 |
| 0.77 | 0.060 | 0.138 | 0.216 | 0.372 | 0.487 |
| 1.33 | 0.061 | 0.133 | 0.217 | 0.343 | 0.429 |
| 2.29 | 0.061 | 0.134 | 0.216 | 0.340 | 0.431 |
| 3.98 | 0.060 | 0.132 | 0.216 | 0.342 | 0.443 |
| 6.02 | 0.063 | 0.138 | 0.208 | 0.329 | 0.448 |
| 8.01 | 0.060 | 0.134 | 0.215 | 0.357 | 0.451 |
| 10.00 | 0.061 | 0.136 | 0.219 | 0.341 | 0.453 |
| 11.98 | 0.058 | 0.130 | 0.216 | 0.354 | 0.450 |
| 13.97 | 0.057 | 0.135 | 0.223 | 0.348 | 0.418 |
| 16.01 | 0.060 | 0.113 | 0.216 | 0.315 | 0.446 |

U is the variance of an atom's position along one direction, for the atoms that kept to one site, with their mean position over each picosecond within 1 Å of it, and B = 8π²U is the thermal factor that diffraction would measure. Their errors are from the scatter among copies of one site, and from how far the run was off its temperature, and are doubled, since the copies don't move independently. The counts and the furthest move compare an atom's mean position in the last picosecond with that in the first, so they leave out vibration and fast turning. D is a sixth of the slope of the mean squared displacement, between a tenth and four tenths of the run. It is resolved if it's over three times its error, from resampling the atoms, and ten atoms went beyond 2 Å, or if it's over twice its error and five went beyond 6 Å. The element then diffuses if two went beyond 6 Å, and otherwise D is an upper limit. Short of that, it changes place if any atom went beyond 2 Å, and strays if over a quarter of its atoms didn't keep to one site. Otherwise it vibrates, off its site if half its atoms ended over 0.5 Å from any.

| T (K) | Element | Atoms | Kept one site | Median from a site (Å) | U (Å²) | B (Å²) | Over 2 Å | Over 6 Å | Furthest (Å) | D (cm²/s) | Verdict |
| --- | --- | --- | --- | --- | --- | --- | --- | --- | --- | --- | --- |
| 300 | Ge | 32 | 32 | 0.02 | 0.0084 ± 0.0003 | 0.67 ± 0.02 | 0 | 0 | 0.1 | not resolved | vibrates |
| 300 | Lu | 192 | 192 | 0.03 | 0.0091 ± 0.0002 | 0.72 ± 0.01 | 0 | 0 | 0.1 | not resolved | vibrates |
| 300 | Au | 32 | 32 | 0.04 | 0.0099 ± 0.0003 | 0.78 ± 0.02 | 0 | 0 | 0.1 | not resolved | vibrates |
| 625 | Ge | 32 | 32 | 0.06 | 0.0189 ± 0.0004 | 1.49 ± 0.04 | 0 | 0 | 0.1 | not resolved | vibrates |
| 625 | Lu | 192 | 192 | 0.06 | 0.0202 ± 0.0003 | 1.60 ± 0.02 | 0 | 0 | 0.2 | not resolved | vibrates |
| 625 | Au | 32 | 32 | 0.06 | 0.0220 ± 0.0005 | 1.74 ± 0.04 | 0 | 0 | 0.2 | not resolved | vibrates |
| 950 | Ge | 32 | 32 | 0.09 | 0.0312 ± 0.0011 | 2.47 ± 0.09 | 0 | 0 | 0.2 | not resolved | vibrates |
| 950 | Lu | 192 | 192 | 0.10 | 0.0330 ± 0.0010 | 2.60 ± 0.08 | 0 | 0 | 0.3 | not resolved | vibrates |
| 950 | Au | 32 | 32 | 0.12 | 0.0357 ± 0.0013 | 2.82 ± 0.10 | 0 | 0 | 0.3 | not resolved | vibrates |
| 1250 | Ge | 32 | 32 | 0.12 | 0.0468 ± 0.0012 | 3.69 ± 0.09 | 0 | 0 | 0.3 | not resolved | vibrates |
| 1250 | Lu | 192 | 192 | 0.13 | 0.0504 ± 0.0010 | 3.98 ± 0.08 | 0 | 0 | 0.4 | not resolved | vibrates |
| 1250 | Au | 32 | 32 | 0.13 | 0.0577 ± 0.0018 | 4.56 ± 0.14 | 0 | 0 | 0.3 | not resolved | vibrates |
| 1575 | Ge | 32 | 32 | 0.17 | 0.0632 ± 0.0014 | 4.99 ± 0.11 | 0 | 0 | 0.5 | not resolved | vibrates |
| 1575 | Lu | 192 | 192 | 0.17 | 0.0663 ± 0.0010 | 5.23 ± 0.08 | 0 | 0 | 0.4 | not resolved | vibrates |
| 1575 | Au | 32 | 32 | 0.20 | 0.0748 ± 0.0020 | 5.90 ± 0.15 | 0 | 0 | 0.4 | not resolved | vibrates |

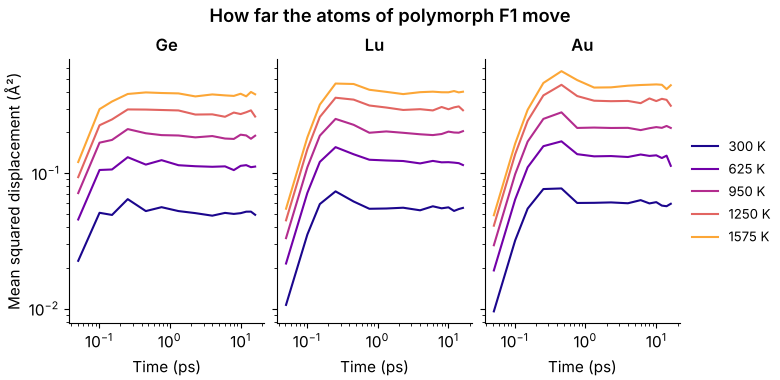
Each element's mean squared displacement against time in polymorph F1, with no defects put in. A level line is bounded motion, such as vibration or a group's turning, and one that keeps rising is hopping, diffusion or the sliding of layers or chains.

## Radial distributions

g(r) is the density of one element's atoms at a distance r from another's, over their mean density. It was gathered in the mean cell in steps of 0.05 Å, and is printed in steps of 0.1 Å from the first that isn't empty.

At 300 K:

| r (Å) | Ge–Ge | Ge–Lu | Ge–Au | Lu–Lu | Lu–Au | Au–Au |
| --- | --- | --- | --- | --- | --- | --- |
| 2.55 | 0 | 0 | 0 | 0 | 0 | 0 |
| 2.65 | 0 | 0.13 | 0 | 0 | 0.18 | 0 |
| 2.75 | 0 | 2.42 | 0 | 0 | 2.68 | 0 |
| 2.85 | 0 | 7.86 | 0 | 0 | 7.47 | 0 |
| 2.95 | 0 | 7.09 | 0 | 0 | 6.84 | 0 |
| 3.05 | 0 | 3.71 | 0 | 0 | 3.80 | 0 |
| 3.15 | 0 | 2.57 | 0 | 0.13 | 2.31 | 0 |
| 3.25 | 0 | 1.88 | 0 | 1.08 | 1.31 | 0 |
| 3.35 | 0 | 1.09 | 0 | 3.20 | 0.47 | 0 |
| 3.45 | 0 | 0.55 | 0 | 5.07 | 0.13 | 0 |
| 3.55 | 0 | 0.25 | 0 | 5.10 | 0.05 | 0 |
| 3.65 | 0 | 0.10 | 0 | 3.62 | 0.12 | 0 |
| 3.75 | 0 | 0.03 | 0 | 2.02 | 0.19 | 0 |
| 3.85 | 0 | 0.01 | 0 | 1.14 | 0.34 | 0 |
| 3.95 | 0.16 | 0 | 0.01 | 0.66 | 0.42 | 0 |
| 4.05 | 0.79 | 0 | 0.19 | 0.51 | 0.34 | 0.05 |
| 4.15 | 2.41 | 0 | 0.86 | 0.52 | 0.21 | 0.21 |
| 4.25 | 3.24 | 0 | 1.77 | 0.45 | 0.13 | 0.72 |
| 4.35 | 1.90 | 0 | 2.75 | 0.31 | 0.18 | 1.93 |
| 4.45 | 0.58 | 0.02 | 2.11 | 0.15 | 0.45 | 2.75 |
| 4.55 | 0.11 | 0.06 | 0.82 | 0.09 | 0.83 | 2.27 |
| 4.65 | 0.08 | 0.24 | 0.23 | 0.12 | 1.03 | 2.48 |
| 4.75 | 0.52 | 0.59 | 0.14 | 0.25 | 0.87 | 3.72 |
| 4.85 | 2.11 | 1.15 | 0.34 | 0.41 | 0.68 | 4.80 |
| 4.95 | 3.74 | 1.65 | 0.70 | 0.50 | 0.75 | 4.30 |
| 5.05 | 3.57 | 1.91 | 0.82 | 0.57 | 1.09 | 3.28 |
| 5.15 | 2.19 | 1.59 | 0.77 | 0.65 | 1.02 | 1.71 |
| 5.25 | 0.95 | 1.69 | 0.39 | 0.85 | 0.80 | 0.57 |
| 5.35 | 0.79 | 2.32 | 0.29 | 1.20 | 0.78 | 0.21 |
| 5.45 | 1.54 | 2.71 | 0.61 | 1.52 | 1.11 | 0.01 |
| 5.55 | 1.95 | 2.14 | 1.00 | 1.71 | 1.74 | 0.07 |
| 5.65 | 1.67 | 1.06 | 1.26 | 1.68 | 1.93 | 0.49 |
| 5.75 | 1.95 | 0.40 | 1.97 | 1.33 | 1.73 | 1.36 |
| 5.85 | 2.83 | 0.23 | 3.42 | 0.92 | 1.32 | 2.35 |
| 5.95 | 2.58 | 0.35 | 3.62 | 0.73 | 0.88 | 2.61 |

At 625 K:

| r (Å) | Ge–Ge | Ge–Lu | Ge–Au | Lu–Lu | Lu–Au | Au–Au |
| --- | --- | --- | --- | --- | --- | --- |
| 2.55 | 0 | 0.03 | 0 | 0 | 0.05 | 0 |
| 2.65 | 0 | 0.60 | 0 | 0 | 0.94 | 0 |
| 2.75 | 0 | 3.29 | 0 | 0 | 3.43 | 0 |
| 2.85 | 0 | 6.40 | 0 | 0 | 5.94 | 0 |
| 2.95 | 0 | 6.24 | 0 | 0.01 | 5.93 | 0 |
| 3.05 | 0 | 4.15 | 0 | 0.08 | 3.90 | 0 |
| 3.15 | 0 | 2.52 | 0 | 0.42 | 2.35 | 0 |
| 3.25 | 0 | 1.76 | 0 | 1.45 | 1.40 | 0 |
| 3.35 | 0 | 1.17 | 0 | 2.97 | 0.83 | 0 |
| 3.45 | 0 | 0.73 | 0 | 4.20 | 0.43 | 0 |
| 3.55 | 0 | 0.43 | 0 | 4.40 | 0.22 | 0 |
| 3.65 | 0 | 0.21 | 0 | 3.53 | 0.19 | 0 |
| 3.75 | 0.03 | 0.11 | 0.01 | 2.41 | 0.26 | 0 |
| 3.85 | 0.01 | 0.06 | 0.02 | 1.53 | 0.26 | 0 |
| 3.95 | 0.41 | 0.03 | 0.09 | 0.97 | 0.30 | 0.03 |
| 4.05 | 1.17 | 0.01 | 0.31 | 0.68 | 0.31 | 0.28 |
| 4.15 | 2.00 | 0 | 0.89 | 0.50 | 0.23 | 0.57 |
| 4.25 | 2.46 | 0 | 1.93 | 0.41 | 0.23 | 1.00 |
| 4.35 | 1.71 | 0.02 | 2.18 | 0.29 | 0.29 | 2.03 |
| 4.45 | 1.09 | 0.04 | 1.69 | 0.19 | 0.43 | 1.81 |
| 4.55 | 0.53 | 0.13 | 1.16 | 0.15 | 0.59 | 2.45 |
| 4.65 | 0.43 | 0.31 | 0.51 | 0.17 | 0.75 | 2.27 |
| 4.75 | 0.95 | 0.64 | 0.22 | 0.23 | 0.88 | 3.16 |
| 4.85 | 1.76 | 1.01 | 0.34 | 0.34 | 0.86 | 4.09 |
| 4.95 | 2.49 | 1.47 | 0.56 | 0.46 | 0.93 | 3.70 |
| 5.05 | 2.60 | 1.66 | 0.59 | 0.58 | 0.99 | 3.14 |
| 5.15 | 2.27 | 1.75 | 0.66 | 0.72 | 0.97 | 2.26 |
| 5.25 | 1.90 | 1.88 | 0.54 | 0.90 | 0.93 | 1.32 |
| 5.35 | 1.42 | 2.09 | 0.67 | 1.16 | 0.98 | 0.73 |
| 5.45 | 1.78 | 2.11 | 0.75 | 1.40 | 1.28 | 0.29 |
| 5.55 | 1.55 | 1.94 | 1.09 | 1.48 | 1.48 | 0.41 |
| 5.65 | 1.83 | 1.37 | 1.49 | 1.50 | 1.69 | 0.79 |
| 5.75 | 2.10 | 0.82 | 1.99 | 1.32 | 1.57 | 1.19 |
| 5.85 | 2.17 | 0.52 | 2.45 | 1.07 | 1.40 | 1.81 |
| 5.95 | 1.91 | 0.51 | 2.83 | 0.90 | 1.16 | 1.78 |

At 950 K:

| r (Å) | Ge–Ge | Ge–Lu | Ge–Au | Lu–Lu | Lu–Au | Au–Au |
| --- | --- | --- | --- | --- | --- | --- |
| 2.45 | 0 | 0.02 | 0 | 0 | 0.01 | 0 |
| 2.55 | 0 | 0.15 | 0 | 0 | 0.26 | 0 |
| 2.65 | 0 | 1.15 | 0 | 0 | 1.46 | 0 |
| 2.75 | 0 | 3.59 | 0 | 0 | 3.72 | 0 |
| 2.85 | 0 | 5.33 | 0 | 0.01 | 5.11 | 0 |
| 2.95 | 0 | 5.52 | 0 | 0.04 | 4.97 | 0 |
| 3.05 | 0 | 4.19 | 0 | 0.21 | 3.84 | 0 |
| 3.15 | 0 | 2.87 | 0 | 0.74 | 2.59 | 0 |
| 3.25 | 0 | 1.71 | 0 | 1.68 | 1.59 | 0 |
| 3.35 | 0 | 1.20 | 0 | 2.85 | 0.95 | 0 |
| 3.45 | 0 | 0.79 | 0 | 3.63 | 0.62 | 0 |
| 3.55 | 0 | 0.53 | 0 | 3.78 | 0.42 | 0 |
| 3.65 | 0.02 | 0.33 | 0.01 | 3.19 | 0.28 | 0 |
| 3.75 | 0.08 | 0.20 | 0.02 | 2.47 | 0.25 | 0.02 |
| 3.85 | 0.22 | 0.14 | 0.10 | 1.81 | 0.27 | 0.06 |
| 3.95 | 0.47 | 0.05 | 0.17 | 1.23 | 0.23 | 0.18 |
| 4.05 | 0.84 | 0.04 | 0.44 | 0.84 | 0.25 | 0.36 |
| 4.15 | 1.43 | 0.02 | 0.93 | 0.61 | 0.25 | 0.53 |
| 4.25 | 1.87 | 0.02 | 1.49 | 0.44 | 0.24 | 1.19 |
| 4.35 | 1.64 | 0.06 | 1.62 | 0.32 | 0.30 | 1.67 |
| 4.45 | 1.56 | 0.09 | 1.54 | 0.26 | 0.39 | 2.03 |
| 4.55 | 1.28 | 0.22 | 1.17 | 0.22 | 0.53 | 2.18 |
| 4.65 | 0.92 | 0.39 | 0.81 | 0.20 | 0.65 | 2.64 |
| 4.75 | 1.31 | 0.67 | 0.50 | 0.26 | 0.81 | 3.11 |
| 4.85 | 1.60 | 0.96 | 0.38 | 0.31 | 0.93 | 3.45 |
| 4.95 | 1.90 | 1.23 | 0.47 | 0.43 | 1.01 | 2.93 |
| 5.05 | 2.14 | 1.57 | 0.53 | 0.55 | 1.06 | 2.76 |
| 5.15 | 1.96 | 1.68 | 0.62 | 0.71 | 1.00 | 2.07 |
| 5.25 | 2.00 | 1.82 | 0.82 | 0.91 | 1.04 | 1.95 |
| 5.35 | 1.73 | 1.91 | 0.79 | 1.14 | 1.07 | 1.13 |
| 5.45 | 1.80 | 1.94 | 0.95 | 1.31 | 1.24 | 0.86 |
| 5.55 | 1.87 | 1.72 | 1.18 | 1.43 | 1.36 | 0.92 |
| 5.65 | 1.90 | 1.40 | 1.63 | 1.38 | 1.47 | 0.87 |
| 5.75 | 2.04 | 1.09 | 1.98 | 1.29 | 1.50 | 1.24 |
| 5.85 | 1.77 | 0.84 | 2.33 | 1.11 | 1.38 | 1.45 |
| 5.95 | 1.77 | 0.72 | 2.42 | 0.99 | 1.30 | 1.58 |

At 1250 K:

| r (Å) | Ge–Ge | Ge–Lu | Ge–Au | Lu–Lu | Lu–Au | Au–Au |
| --- | --- | --- | --- | --- | --- | --- |
| 2.45 | 0 | 0.03 | 0 | 0 | 0.04 | 0 |
| 2.55 | 0 | 0.34 | 0 | 0 | 0.53 | 0 |
| 2.65 | 0 | 1.55 | 0 | 0 | 1.81 | 0 |
| 2.75 | 0 | 3.41 | 0 | 0 | 3.56 | 0 |
| 2.85 | 0 | 4.85 | 0 | 0.02 | 4.46 | 0 |
| 2.95 | 0 | 4.96 | 0 | 0.11 | 4.47 | 0 |
| 3.05 | 0 | 4.05 | 0 | 0.38 | 3.71 | 0 |
| 3.15 | 0 | 2.84 | 0 | 0.99 | 2.55 | 0 |
| 3.25 | 0 | 1.96 | 0 | 1.81 | 1.78 | 0 |
| 3.35 | 0 | 1.31 | 0 | 2.65 | 1.17 | 0 |
| 3.45 | 0 | 0.87 | 0 | 3.22 | 0.73 | 0 |
| 3.55 | 0.02 | 0.64 | 0.01 | 3.25 | 0.57 | 0 |
| 3.65 | 0.05 | 0.39 | 0.04 | 3.00 | 0.40 | 0.07 |
| 3.75 | 0.05 | 0.23 | 0.08 | 2.49 | 0.33 | 0.08 |
| 3.85 | 0.37 | 0.19 | 0.15 | 1.90 | 0.29 | 0.12 |
| 3.95 | 0.60 | 0.12 | 0.43 | 1.41 | 0.27 | 0.35 |
| 4.05 | 1.15 | 0.07 | 0.58 | 0.98 | 0.24 | 0.47 |
| 4.15 | 1.51 | 0.06 | 1.02 | 0.71 | 0.28 | 0.80 |
| 4.25 | 1.46 | 0.07 | 1.35 | 0.51 | 0.29 | 1.11 |
| 4.35 | 1.39 | 0.09 | 1.34 | 0.38 | 0.32 | 1.53 |
| 4.45 | 1.34 | 0.16 | 1.25 | 0.31 | 0.44 | 1.95 |
| 4.55 | 1.37 | 0.28 | 0.94 | 0.25 | 0.48 | 2.01 |
| 4.65 | 1.18 | 0.41 | 0.90 | 0.25 | 0.65 | 2.27 |
| 4.75 | 1.42 | 0.64 | 0.64 | 0.27 | 0.73 | 2.74 |
| 4.85 | 1.66 | 0.93 | 0.56 | 0.33 | 0.84 | 2.67 |
| 4.95 | 1.82 | 1.22 | 0.47 | 0.42 | 0.91 | 2.85 |
| 5.05 | 1.88 | 1.43 | 0.54 | 0.56 | 1.00 | 2.50 |
| 5.15 | 1.91 | 1.54 | 0.54 | 0.72 | 1.10 | 2.18 |
| 5.25 | 1.90 | 1.67 | 0.80 | 0.91 | 1.16 | 2.04 |
| 5.35 | 1.83 | 1.78 | 0.82 | 1.06 | 1.22 | 1.51 |
| 5.45 | 1.78 | 1.73 | 1.13 | 1.22 | 1.29 | 1.34 |
| 5.55 | 1.82 | 1.67 | 1.32 | 1.28 | 1.38 | 1.22 |
| 5.65 | 1.64 | 1.44 | 1.60 | 1.31 | 1.40 | 1.10 |
| 5.75 | 1.90 | 1.23 | 1.83 | 1.24 | 1.37 | 1.25 |
| 5.85 | 2.05 | 1.02 | 1.92 | 1.14 | 1.37 | 1.23 |
| 5.95 | 1.53 | 0.97 | 2.11 | 1.07 | 1.26 | 1.30 |

At 1575 K:

| r (Å) | Ge–Ge | Ge–Lu | Ge–Au | Lu–Lu | Lu–Au | Au–Au |
| --- | --- | --- | --- | --- | --- | --- |
| 2.35 | 0 | 0.01 | 0 | 0 | 0.01 | 0 |
| 2.45 | 0 | 0.08 | 0 | 0 | 0.09 | 0 |
| 2.55 | 0 | 0.53 | 0 | 0 | 0.63 | 0 |
| 2.65 | 0 | 1.67 | 0 | 0 | 1.91 | 0 |
| 2.75 | 0 | 3.35 | 0 | 0.01 | 3.41 | 0 |
| 2.85 | 0 | 4.56 | 0 | 0.05 | 4.43 | 0 |
| 2.95 | 0 | 4.47 | 0 | 0.18 | 4.27 | 0 |
| 3.05 | 0 | 3.85 | 0 | 0.47 | 3.46 | 0.02 |
| 3.15 | 0 | 2.95 | 0.01 | 1.08 | 2.59 | 0 |
| 3.25 | 0 | 2.09 | 0.01 | 1.82 | 1.77 | 0 |
| 3.35 | 0 | 1.38 | 0 | 2.52 | 1.35 | 0 |
| 3.45 | 0 | 1.00 | 0.01 | 2.98 | 0.89 | 0 |
| 3.55 | 0 | 0.61 | 0.04 | 3.01 | 0.62 | 0.03 |
| 3.65 | 0.05 | 0.46 | 0.05 | 2.84 | 0.48 | 0.05 |
| 3.75 | 0.17 | 0.32 | 0.11 | 2.45 | 0.34 | 0.08 |
| 3.85 | 0.21 | 0.23 | 0.22 | 1.91 | 0.32 | 0.21 |
| 3.95 | 0.53 | 0.16 | 0.34 | 1.45 | 0.27 | 0.41 |
| 4.05 | 0.87 | 0.12 | 0.71 | 1.13 | 0.25 | 0.49 |
| 4.15 | 1.12 | 0.10 | 0.69 | 0.80 | 0.26 | 0.67 |
| 4.25 | 1.28 | 0.12 | 0.93 | 0.60 | 0.27 | 0.90 |
| 4.35 | 1.68 | 0.15 | 1.21 | 0.46 | 0.32 | 1.23 |
| 4.45 | 1.63 | 0.20 | 1.28 | 0.36 | 0.41 | 1.73 |
| 4.55 | 1.57 | 0.34 | 1.14 | 0.33 | 0.48 | 1.91 |
| 4.65 | 1.42 | 0.49 | 0.97 | 0.30 | 0.62 | 2.55 |
| 4.75 | 1.53 | 0.61 | 0.76 | 0.31 | 0.70 | 2.50 |
| 4.85 | 1.78 | 0.86 | 0.55 | 0.34 | 0.85 | 2.75 |
| 4.95 | 1.69 | 1.11 | 0.66 | 0.41 | 0.95 | 2.61 |
| 5.05 | 1.73 | 1.28 | 0.57 | 0.54 | 1.03 | 2.50 |
| 5.15 | 1.98 | 1.46 | 0.61 | 0.66 | 1.06 | 2.33 |
| 5.25 | 1.98 | 1.53 | 0.72 | 0.87 | 1.18 | 1.90 |
| 5.35 | 1.74 | 1.65 | 0.95 | 1.02 | 1.20 | 1.82 |
| 5.45 | 1.84 | 1.62 | 1.24 | 1.16 | 1.28 | 1.40 |
| 5.55 | 1.94 | 1.63 | 1.38 | 1.25 | 1.32 | 1.27 |
| 5.65 | 1.76 | 1.42 | 1.77 | 1.27 | 1.32 | 1.31 |
| 5.75 | 1.79 | 1.30 | 1.70 | 1.23 | 1.34 | 1.19 |
| 5.85 | 1.67 | 1.14 | 2.00 | 1.16 | 1.36 | 1.21 |
| 5.95 | 1.62 | 1.06 | 1.86 | 1.08 | 1.33 | 1.20 |

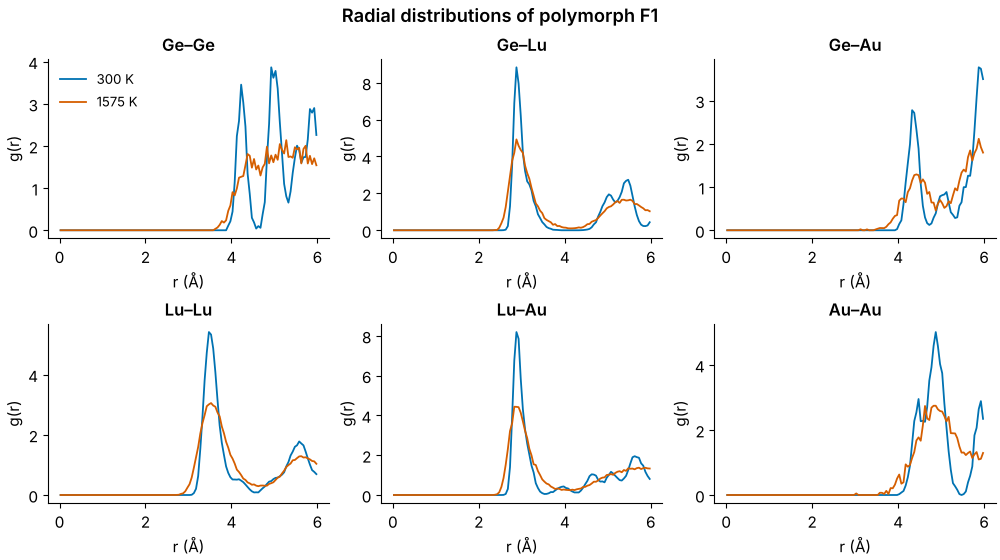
The radial distribution of each pair of elements in polymorph F1, at 300 and 1575 K.

The number of neighbours is the integral of 4πr²ρ g(r) out to the minimum after the first peak, on the finer steps. A peak under 0.8 doesn't count, and a pair is left out unless g(r), smoothed, then falls to under 1 and under 0.6 of the peak within the range gathered.

| T (K) | Pair | Peak (Å) | Height | Minimum (Å) | Of the second round the first | Of the first round the second |
| --- | --- | --- | --- | --- | --- | --- |
| 300 | Ge–Ge | 4.23 | 3.5 | 4.60 | 1.00 | 1.00 |
| 625 | Ge–Ge | 4.23 | 2.5 | 4.65 | 1.03 | 1.03 |
| 300 | Ge–Lu | 2.88 | 8.8 | 4.05 | 9.00 | 1.50 |
| 625 | Ge–Lu | 2.88 | 7.0 | 4.20 | 9.00 | 1.50 |
| 950 | Ge–Lu | 2.93 | 5.7 | 4.20 | 8.99 | 1.50 |
| 1250 | Ge–Lu | 2.93 | 5.1 | 4.20 | 8.98 | 1.50 |
| 1575 | Ge–Lu | 2.88 | 4.9 | 4.20 | 8.95 | 1.49 |
| 300 | Ge–Au | 4.33 | 2.8 | 4.75 | 1.01 | 1.01 |
| 625 | Ge–Au | 4.33 | 2.2 | 4.80 | 1.03 | 1.03 |
| 950 | Ge–Au | 4.28 | 1.6 | 4.90 | 1.05 | 1.05 |
| 1250 | Ge–Au | 4.23 | 1.4 | 5.00 | 1.11 | 1.11 |
| 1575 | Ge–Au | 4.42 | 1.3 | 4.90 | 1.01 | 1.01 |
| 300 | Lu–Lu | 3.48 | 5.4 | 4.60 | 11.36 | 11.36 |
| 625 | Lu–Lu | 3.53 | 4.5 | 4.60 | 11.36 | 11.36 |
| 950 | Lu–Lu | 3.53 | 3.9 | 4.65 | 11.45 | 11.45 |
| 1250 | Lu–Lu | 3.48 | 3.3 | 4.65 | 11.42 | 11.42 |
| 1575 | Lu–Lu | 3.53 | 3.1 | 4.70 | 11.51 | 11.51 |
| 300 | Lu–Au | 2.88 | 8.2 | 3.60 | 1.34 | 8.02 |
| 625 | Lu–Au | 2.93 | 6.3 | 3.65 | 1.35 | 8.07 |
| 950 | Lu–Au | 2.93 | 5.2 | 4.05 | 1.44 | 8.62 |
| 1250 | Lu–Au | 2.93 | 4.7 | 4.05 | 1.44 | 8.64 |
| 1575 | Lu–Au | 2.83 | 4.4 | 4.15 | 1.46 | 8.74 |
| 300 | Au–Au | 4.88 | 5.0 | 5.50 | 4.00 | 4.00 |
| 625 | Au–Au | 4.88 | 4.2 | 5.50 | 4.01 | 4.01 |
| 950 | Au–Au | 4.83 | 3.5 | 5.60 | 4.15 | 4.15 |

## Vibrational spectra

Each element's spectrum is the power of the Fourier transform of its velocities, in overlapping windows of 4 ps, with the frequencies corrected for the time step. For comparison the 768 harmonic modes of the same box were found at 0 K by finite displacements, up to 6.1 THz, and none is imaginary beyond 0.3i THz. The difference between the two is from expansion and anharmonic motion.

The spectrum of Ge in 1/THz, smoothed by a Gaussian of σ = 0.15 THz, up to 6.9 THz and without the empty rows:

| THz | Harmonic | 300 K | 625 K | 950 K | 1250 K | 1575 K |
| --- | --- | --- | --- | --- | --- | --- |
| 0.12 | 0.003 | 0.000 | 0.001 | 0.001 | 0.002 | 0.002 |
| 0.38 | 0.002 | 0.002 | 0.004 | 0.005 | 0.008 | 0.007 |
| 0.62 | 0.006 | 0.007 | 0.011 | 0.014 | 0.019 | 0.020 |
| 0.88 | 0.014 | 0.022 | 0.027 | 0.032 | 0.041 | 0.045 |
| 1.12 | 0.044 | 0.051 | 0.051 | 0.055 | 0.065 | 0.072 |
| 1.38 | 0.069 | 0.075 | 0.074 | 0.074 | 0.081 | 0.087 |
| 1.62 | 0.079 | 0.084 | 0.089 | 0.089 | 0.091 | 0.095 |
| 1.88 | 0.085 | 0.088 | 0.099 | 0.102 | 0.103 | 0.111 |
| 2.12 | 0.093 | 0.092 | 0.106 | 0.106 | 0.110 | 0.121 |
| 2.38 | 0.092 | 0.093 | 0.103 | 0.099 | 0.106 | 0.112 |
| 2.62 | 0.083 | 0.083 | 0.091 | 0.090 | 0.096 | 0.101 |
| 2.88 | 0.063 | 0.066 | 0.075 | 0.079 | 0.085 | 0.094 |
| 3.12 | 0.049 | 0.054 | 0.064 | 0.067 | 0.076 | 0.090 |
| 3.38 | 0.040 | 0.045 | 0.054 | 0.063 | 0.079 | 0.102 |
| 3.62 | 0.030 | 0.034 | 0.049 | 0.071 | 0.100 | 0.142 |
| 3.88 | 0.016 | 0.034 | 0.067 | 0.116 | 0.162 | 0.223 |
| 4.12 | 0.006 | 0.099 | 0.177 | 0.252 | 0.297 | 0.338 |
| 4.38 | 0.164 | 0.349 | 0.427 | 0.435 | 0.427 | 0.411 |
| 4.62 | 0.764 | 0.634 | 0.593 | 0.493 | 0.437 | 0.395 |
| 4.88 | 0.891 | 0.559 | 0.462 | 0.414 | 0.386 | 0.343 |
| 5.12 | 0.238 | 0.289 | 0.323 | 0.374 | 0.344 | 0.280 |
| 5.38 | 0.079 | 0.312 | 0.359 | 0.339 | 0.267 | 0.201 |
| 5.62 | 0.429 | 0.424 | 0.305 | 0.216 | 0.166 | 0.132 |
| 5.88 | 0.464 | 0.289 | 0.146 | 0.106 | 0.099 | 0.093 |
| 6.12 | 0.183 | 0.099 | 0.058 | 0.062 | 0.066 | 0.072 |
| 6.38 | 0.012 | 0.027 | 0.033 | 0.045 | 0.050 | 0.058 |
| 6.62 | 0.000 | 0.015 | 0.024 | 0.036 | 0.041 | 0.048 |
| 6.88 | 0.000 | 0.012 | 0.021 | 0.031 | 0.036 | 0.040 |

The spectrum of Lu in 1/THz, smoothed by a Gaussian of σ = 0.15 THz, up to 6.9 THz and without the empty rows:

| THz | Harmonic | 300 K | 625 K | 950 K | 1250 K | 1575 K |
| --- | --- | --- | --- | --- | --- | --- |
| 0.12 | 0.008 | 0.001 | 0.002 | 0.003 | 0.005 | 0.005 |
| 0.38 | 0.005 | 0.007 | 0.013 | 0.015 | 0.023 | 0.023 |
| 0.62 | 0.020 | 0.028 | 0.040 | 0.049 | 0.065 | 0.072 |
| 0.88 | 0.064 | 0.082 | 0.096 | 0.113 | 0.135 | 0.149 |
| 1.12 | 0.149 | 0.154 | 0.165 | 0.180 | 0.205 | 0.230 |
| 1.38 | 0.201 | 0.223 | 0.229 | 0.237 | 0.258 | 0.283 |
| 1.62 | 0.268 | 0.284 | 0.282 | 0.296 | 0.308 | 0.318 |
| 1.88 | 0.301 | 0.341 | 0.340 | 0.365 | 0.353 | 0.361 |
| 2.12 | 0.383 | 0.392 | 0.392 | 0.409 | 0.389 | 0.401 |
| 2.38 | 0.413 | 0.420 | 0.422 | 0.417 | 0.418 | 0.424 |
| 2.62 | 0.433 | 0.432 | 0.432 | 0.426 | 0.426 | 0.410 |
| 2.88 | 0.415 | 0.407 | 0.406 | 0.400 | 0.385 | 0.353 |
| 3.12 | 0.361 | 0.367 | 0.362 | 0.332 | 0.307 | 0.282 |
| 3.38 | 0.355 | 0.319 | 0.303 | 0.257 | 0.228 | 0.204 |
| 3.62 | 0.293 | 0.227 | 0.202 | 0.167 | 0.147 | 0.128 |
| 3.88 | 0.163 | 0.112 | 0.095 | 0.085 | 0.083 | 0.082 |
| 4.12 | 0.029 | 0.038 | 0.041 | 0.050 | 0.056 | 0.061 |
| 4.38 | 0.009 | 0.028 | 0.036 | 0.043 | 0.047 | 0.049 |
| 4.62 | 0.035 | 0.038 | 0.038 | 0.039 | 0.039 | 0.038 |
| 4.88 | 0.043 | 0.033 | 0.029 | 0.029 | 0.030 | 0.029 |
| 5.12 | 0.012 | 0.016 | 0.018 | 0.021 | 0.022 | 0.022 |
| 5.38 | 0.002 | 0.012 | 0.015 | 0.017 | 0.017 | 0.016 |
| 5.62 | 0.011 | 0.014 | 0.012 | 0.012 | 0.012 | 0.012 |
| 5.88 | 0.012 | 0.009 | 0.007 | 0.007 | 0.008 | 0.008 |
| 6.12 | 0.004 | 0.004 | 0.004 | 0.005 | 0.006 | 0.007 |
| 6.38 | 0.000 | 0.002 | 0.003 | 0.004 | 0.004 | 0.005 |
| 6.62 | 0.000 | 0.001 | 0.002 | 0.003 | 0.004 | 0.004 |
| 6.88 | 0.000 | 0.001 | 0.002 | 0.002 | 0.003 | 0.003 |

The spectrum of Au in 1/THz, smoothed by a Gaussian of σ = 0.15 THz, up to 6.9 THz and without the empty rows:

| THz | Harmonic | 300 K | 625 K | 950 K | 1250 K | 1575 K |
| --- | --- | --- | --- | --- | --- | --- |
| 0.12 | 0.009 | 0.001 | 0.003 | 0.003 | 0.007 | 0.008 |
| 0.38 | 0.005 | 0.009 | 0.018 | 0.020 | 0.033 | 0.040 |
| 0.62 | 0.029 | 0.050 | 0.067 | 0.078 | 0.108 | 0.120 |
| 0.88 | 0.124 | 0.148 | 0.163 | 0.189 | 0.225 | 0.226 |
| 1.12 | 0.264 | 0.243 | 0.262 | 0.285 | 0.306 | 0.313 |
| 1.38 | 0.291 | 0.304 | 0.326 | 0.319 | 0.329 | 0.363 |
| 1.62 | 0.344 | 0.358 | 0.355 | 0.331 | 0.346 | 0.369 |
| 1.88 | 0.364 | 0.382 | 0.342 | 0.340 | 0.336 | 0.340 |
| 2.12 | 0.335 | 0.345 | 0.302 | 0.317 | 0.290 | 0.300 |
| 2.38 | 0.275 | 0.280 | 0.260 | 0.269 | 0.261 | 0.279 |
| 2.62 | 0.239 | 0.249 | 0.241 | 0.257 | 0.263 | 0.277 |
| 2.88 | 0.224 | 0.256 | 0.274 | 0.297 | 0.288 | 0.285 |
| 3.12 | 0.281 | 0.305 | 0.349 | 0.340 | 0.315 | 0.283 |
| 3.38 | 0.373 | 0.361 | 0.387 | 0.334 | 0.293 | 0.238 |
| 3.62 | 0.401 | 0.350 | 0.309 | 0.248 | 0.208 | 0.162 |
| 3.88 | 0.354 | 0.212 | 0.158 | 0.130 | 0.116 | 0.100 |
| 4.12 | 0.072 | 0.065 | 0.057 | 0.062 | 0.065 | 0.066 |
| 4.38 | 0.002 | 0.020 | 0.028 | 0.040 | 0.043 | 0.048 |
| 4.62 | 0.002 | 0.012 | 0.020 | 0.028 | 0.033 | 0.036 |
| 4.88 | 0.001 | 0.009 | 0.014 | 0.021 | 0.027 | 0.028 |
| 5.12 | 0.000 | 0.007 | 0.012 | 0.017 | 0.021 | 0.022 |
| 5.38 | 0.000 | 0.006 | 0.010 | 0.015 | 0.017 | 0.018 |
| 5.62 | 0.000 | 0.005 | 0.008 | 0.012 | 0.013 | 0.015 |
| 5.88 | 0.000 | 0.004 | 0.007 | 0.009 | 0.010 | 0.012 |
| 6.12 | 0.000 | 0.003 | 0.006 | 0.007 | 0.008 | 0.010 |
| 6.38 | 0.000 | 0.002 | 0.005 | 0.006 | 0.007 | 0.007 |
| 6.62 | 0.000 | 0.002 | 0.004 | 0.004 | 0.006 | 0.006 |
| 6.88 | 0.000 | 0.002 | 0.003 | 0.003 | 0.004 | 0.005 |

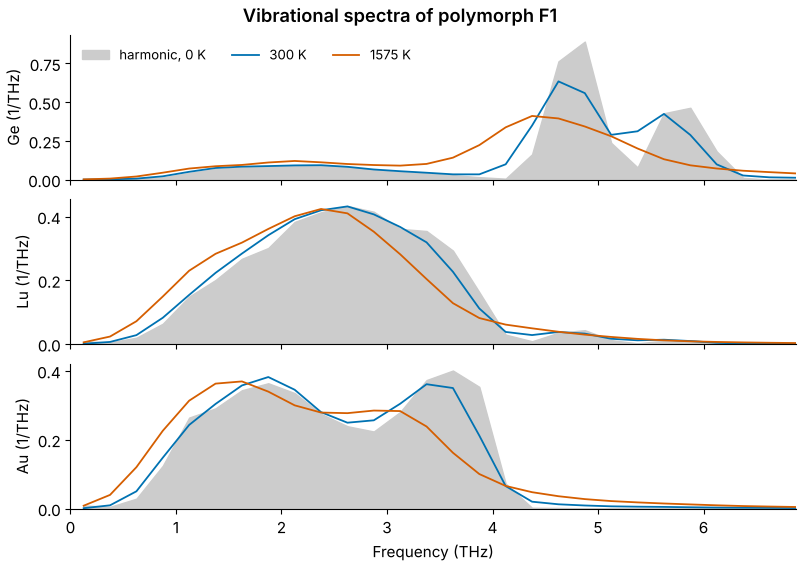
Each element's vibrational spectrum in polymorph F1, from its velocities at 300 and 1575 K, over the harmonic spectrum of the same box at 0 K (grey). Each curve has an area of 1.

Each element's mean frequency is the first moment of its spectrum before smoothing, from 0.2 THz to a quarter above the highest harmonic mode. Broad tails count in it, so it can rise while the peaks fall. The table has it in THz, with the error from the scatter between parts of the run, and its change from the harmonic one.

| Element | Harmonic | 300 K | 625 K | 950 K | 1250 K | 1575 K |
| --- | --- | --- | --- | --- | --- | --- |
| Ge | 4.58 | 4.51 ± 0.03 (−1.5%) | 4.37 ± 0.02 (−4.4%) | 4.32 ± 0.03 (−5.6%) | 4.22 ± 0.01 (−7.7%) | 4.12 ± 0.02 (−10.0%) |
| Lu | 2.61 | 2.56 ± 0.01 (−1.7%) | 2.53 ± 0.01 (−2.8%) | 2.49 ± 0.01 (−4.4%) | 2.45 ± 0.01 (−6.1%) | 2.41 ± 0.01 (−7.7%) |
| Au | 2.50 | 2.47 ± 0.04 (−1.2%) | 2.46 ± 0.03 (−1.6%) | 2.44 ± 0.02 (−2.5%) | 2.38 ± 0.02 (−4.8%) | 2.33 ± 0.03 (−6.9%) |
